# The vibrations of RbMgAuBr4

The nominal charges in RbMgAuBr4 are Rb +1, Mg +2, Au +1 and Br -1. These are the harmonic vibrations of its low states, in a learned interatomic potential.

## S1, at 0.0 meV/atom

Harmonic phonons, in a supercell of 56 atoms: the mean frequency is 3.34 THz and the highest 8.59 THz.
At the few wave vectors tested for instability, no mode lies below 0.3i THz.
The zero-point energy is 20.7 meV/atom. The vibrational free energy is -66.4 meV/atom at 300 K and -458.3 at 900 K, with entropies of 5.67 and 8.92 k per atom.

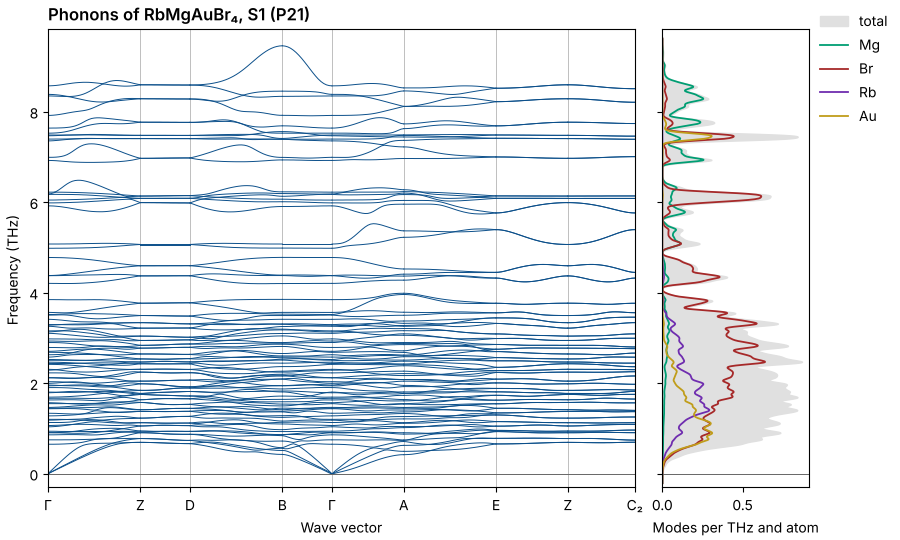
The phonon dispersion of S1, the lowest state, and its density of states by element, from finite displacements in a supercell of 448 atoms in the learned potential, with no splitting of longitudinal and transverse optical modes at Γ. No branch is imaginary. The top tenth of the frequency range, which ends near 9.4 THz, is 89% Mg by kinetic energy, and the lowest 15% of the modes are 42% Au, 41% Br and 15% Rb.

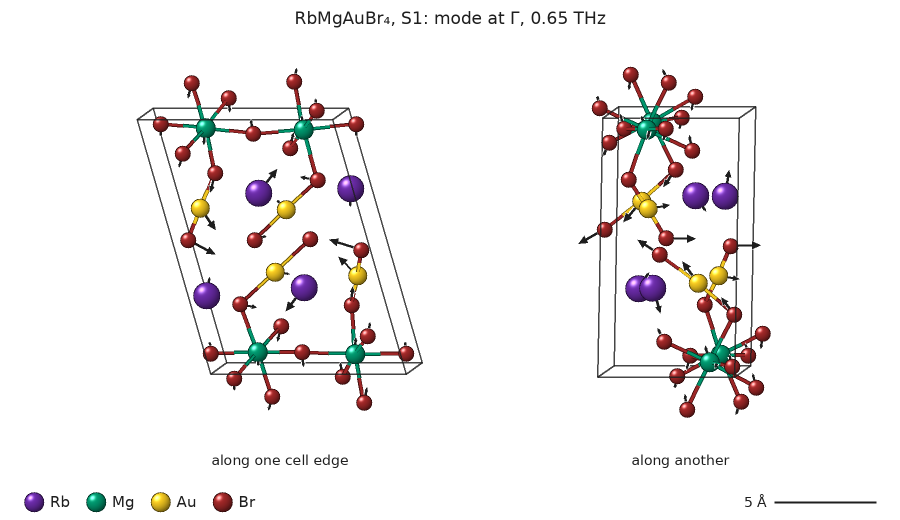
The lowest optical mode at Γ, in S1: 0.65 THz (22 cm⁻¹). By kinetic energy it is 49% Br and 41% Au. The arrows give the atoms' displacements, much enlarged and seen along two edges of the cell. Those under 15% of the largest are left out.

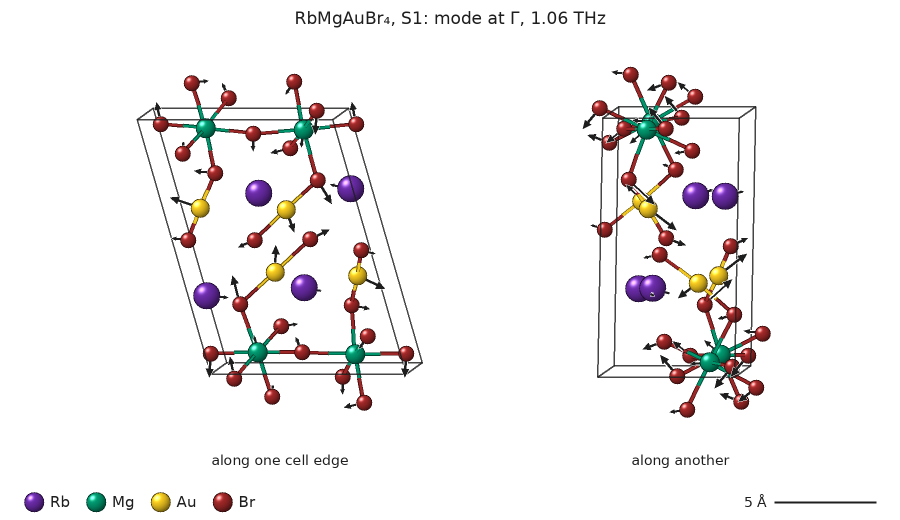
The mode at Γ in which Au carries most of the motion, in S1: 1.06 THz (35 cm⁻¹). By kinetic energy it is 54% Au and 42% Br. The arrows give the atoms' displacements, much enlarged and seen along two edges of the cell. Those under 15% of the largest are left out.

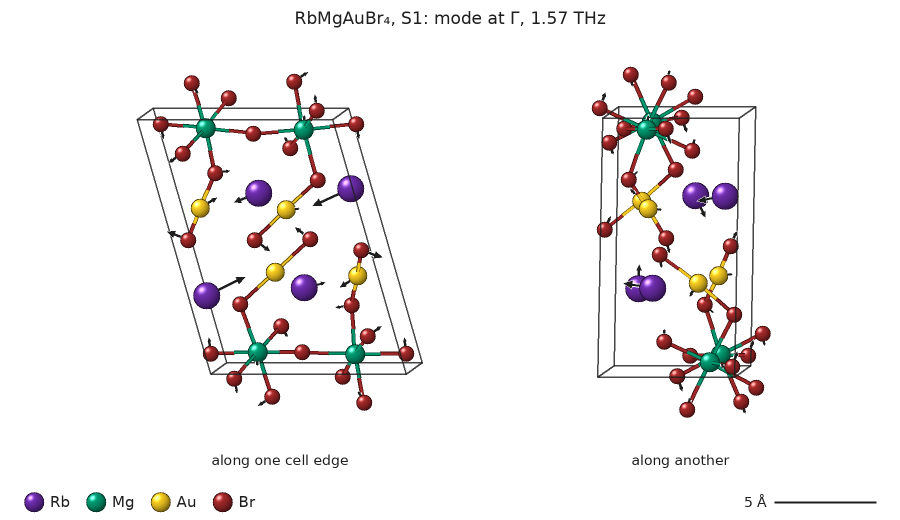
The mode at Γ in which Rb carries most of the motion, in S1: 1.57 THz (52 cm⁻¹). By kinetic energy it is 53% Rb, 27% Br and 20% Au. The arrows give the atoms' displacements, much enlarged and seen along two edges of the cell. Those under 15% of the largest are left out.

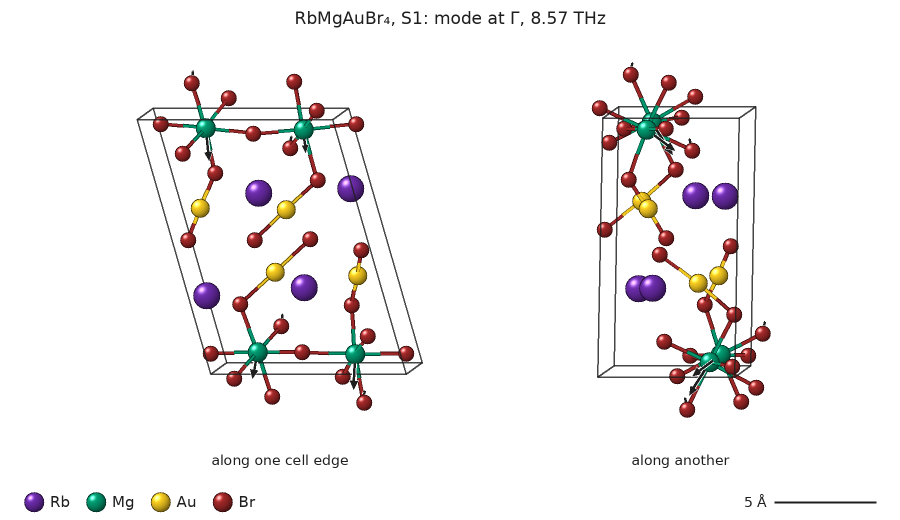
The highest mode at Γ, in S1: 8.57 THz (286 cm⁻¹). By kinetic energy it is 89% Mg and 10% Br. The arrows give the atoms' displacements, much enlarged and seen along two edges of the cell. Those under 15% of the largest are left out.

## S2, at +0.1 meV/atom

Harmonic phonons, in a supercell of 112 atoms: the mean frequency is 3.35 THz and the highest 8.73 THz.
At the few wave vectors tested for instability, no mode lies below 0.3i THz.
The zero-point energy is 20.8 meV/atom. The vibrational free energy is -65.3 meV/atom at 300 K and -455.0 at 900 K, with entropies of 5.63 and 8.88 k per atom.

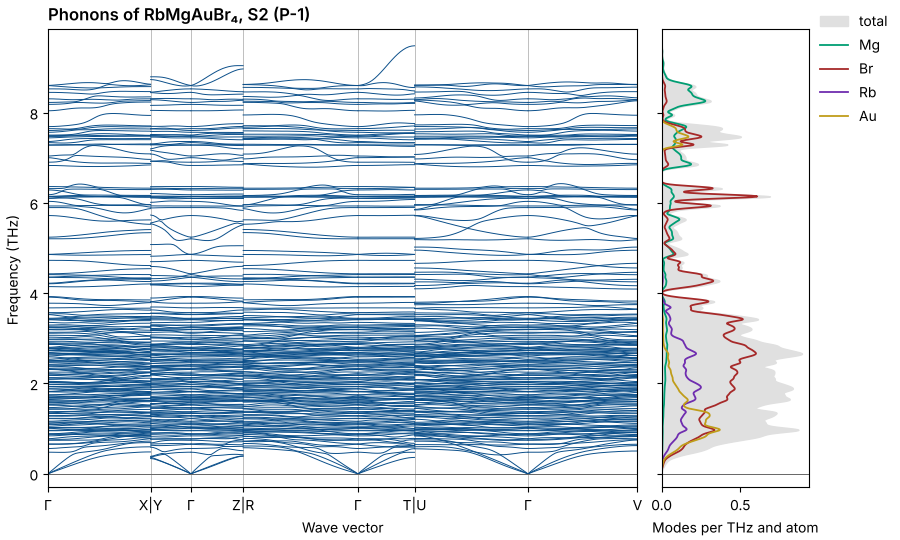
The phonon dispersion of S2, at +0.1 meV/atom, and its density of states by element, from finite displacements in a supercell of 896 atoms in the learned potential, with no splitting of longitudinal and transverse optical modes at Γ. No branch is imaginary. The top tenth of the frequency range, which ends near 9.4 THz, is 89% Mg by kinetic energy, and the lowest 15% of the modes are 42% Au, 40% Br and 17% Rb.

## S3, at +0.6 meV/atom

Harmonic phonons, in a supercell of 56 atoms: the mean frequency is 3.35 THz and the highest 8.93 THz.
At the few wave vectors tested for instability, no mode lies below 0.3i THz.
The zero-point energy is 20.8 meV/atom. The vibrational free energy is -65.2 meV/atom at 300 K and -454.9 at 900 K, with entropies of 5.63 and 8.88 k per atom.

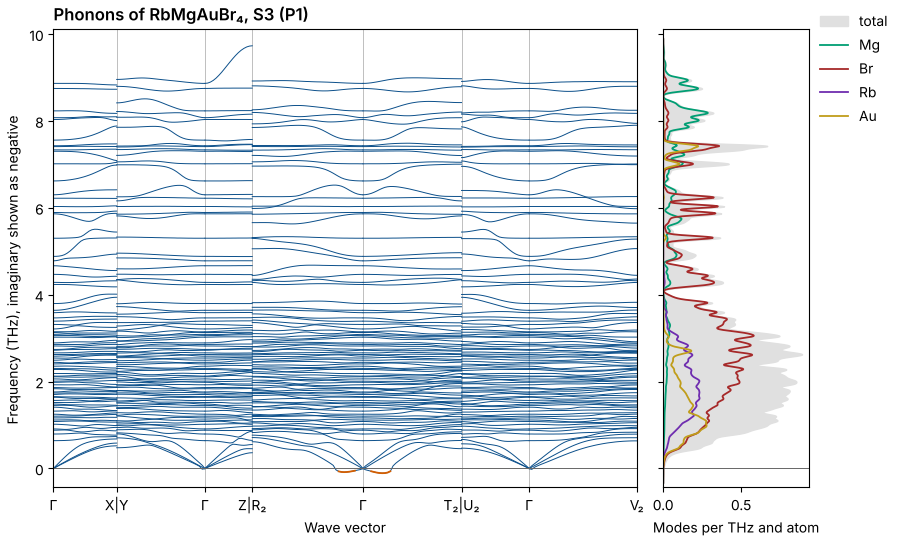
The phonon dispersion of S3, at +0.6 meV/atom, and its density of states by element, from finite displacements in a supercell of 448 atoms in the learned potential, with no splitting of longitudinal and transverse optical modes at Γ. A branch dips to 0.11i THz, but only where it is interpolated: at the wave vectors that the supercell holds, none is imaginary. The top tenth of the frequency range, which ends near 9.7 THz, is 89% Mg by kinetic energy, and the lowest 15% of the modes are 42% Br, 39% Au and 17% Rb.
